# The electronic structure of ZnCr2CuI2Br8, state by state (part 3 of 3)

The nominal charges in ZnCr2CuI2Br8 are Zn +2, Cr +3, Cu +2, I -1 and Br -1. A search with a learned interatomic potential found its low states, of which a few were chosen to stand for the rest. The states were relaxed in DFT (VASP 6.6.1, r²SCAN+rVV10, PAW, a cutoff of 600 eV, no spin-orbit coupling and no U), keeping their symmetry. They were picked by the potential's energies, as the lowest states of the close polymorphs and of some unlike ones, with samples of the orderings, so some low states are left out. The relaxations used a coarser k-mesh than the final energies and bands. Spins started parallel, so other magnetic orders weren't tried here. A structure is given by its space group, its conventional cell in Å and degrees, and one atom of each site, with its Wyckoff position and fractional coordinates. Wave vectors and meshes refer to the primitive cell that was calculated, which isn't always the one printed. An atom's neighbours are those within 1.2 times the distance of its nearest, with each distance scaled by the two atoms' covalent radii, and any within the sum of those radii.

F3-262, an ordering of polymorph F3, has 42 atoms in the cell that was calculated.
Relaxed:
P1; a 9.801, b 11.803, c 11.811, α 107.2, β 98.0, γ 112.7
Zn 0.348 0.236 0.774
Zn 0.008 0.897 0.103
Zn 0.313 0.429 0.564
Cr 0.665 0.966 0.038
Cr 0.339 0.033 0.967
Cr 0.005 0.309 0.700
Cr 0.657 0.366 0.634
Cr 0.335 0.638 0.374
Cr 0.010 0.712 0.308
Cu 0.675 0.780 0.248
Cu 0.657 0.562 0.441
Cu 0.002 0.104 0.902
I 0.480 0.726 0.044
I 0.200 0.152 0.109
I 0.819 0.065 0.699
I 0.811 0.472 0.306
I 0.857 0.206 0.038
I 0.870 0.429 0.844
Br 0.509 0.260 0.971
Br 0.464 0.317 0.441
Br 0.519 0.671 0.567
Br 0.479 0.145 0.634
Br 0.524 0.857 0.376
Br 0.470 0.918 0.845
Br 0.529 0.076 0.159
Br 0.800 0.857 0.913
Br 0.824 0.590 0.630
Br 0.817 0.669 0.115
Br 0.852 0.013 0.233
Br 0.800 0.261 0.515
Br 0.523 0.471 0.764
Br 0.133 0.200 0.566
Br 0.158 0.414 0.369
Br 0.179 0.932 0.302
Br 0.150 0.000 0.776
Br 0.199 0.348 0.890
Br 0.149 0.813 0.961
Br 0.184 0.530 0.701
Br 0.142 0.598 0.184
Br 0.205 0.755 0.497
Br 0.870 0.817 0.431
Br 0.473 0.529 0.252
Zn has 6 I/Br at 2.48–2.85 Å; Cr has 6 I/Br at 2.50–2.74 Å; Cu has 5 or 6 I/Br at 2.43–2.88 Å.
By those neighbours, the Zn polyhedra share edges with one another and form isolated groups; the Cr polyhedra share edges with one another and form isolated groups; the Cu polyhedra share corners with one another and form isolated groups. All the bonds between cations and anions together form sheets.
Volume 27.44 Å³/atom. Energy +9.4 meV/atom above DFT's lowest, where the learned potential had +8.5 above its own lowest of these.
On the final k-mesh, 3×3×2, the largest force is 0.021 eV/Å.
The gap is 0.39 eV, and the smallest direct one 0.55 eV.
The valence top lies at k = (0.000, 0.333, 0.500) in the calculated cell's axes in the up spin, and is 54% I p, 20% Cu d, 16% Br p and 8% Cr d. Its inverse masses along x, y and z are 0.05, 0.03 and 0.15 per electron mass.
The conduction bottom lies at k = (-0.333, 0.333, 0.500) in the calculated cell's axes in the down spin, and is 56% Cu d, 24% Br p and 17% I p. Its inverse masses along x, y and z are 0.27, 0.17 and 0.21 per electron mass.
The net moment's size is 21.00 μB for the 42 atoms, with I -0.06 to 0.11, Br -0.03 to 0.08, Cu 0.38 to 0.44 and Cr 2.77 to 2.80 in the atoms' spheres.
The relaxation and the bands in r²SCAN+rVV10 took 26307 s on 16 CPU cores (Intel(R) Xeon(R) Processor @ 2.80GHz), not counting earlier runs of it.

F3-566, an ordering of polymorph F3, has 42 atoms in the cell that was calculated.
Relaxed:
P1; a 9.869, b 11.736, c 11.794, α 106.4, β 97.8, γ 113.2
Zn 0.637 0.773 0.235
Zn 0.002 0.879 0.097
Zn 0.331 0.451 0.576
Cr 0.648 0.958 0.034
Cr 0.328 0.028 0.966
Cr 0.017 0.314 0.710
Cr 0.690 0.382 0.648
Cr 0.331 0.641 0.370
Cr 0.000 0.703 0.305
Cu 0.343 0.244 0.775
Cu 0.683 0.574 0.447
Cu 0.995 0.098 0.898
I 0.489 0.329 0.434
I 0.483 0.137 0.641
I 0.189 0.146 0.108
I 0.788 0.844 0.895
I 0.806 0.461 0.298
I 0.848 0.199 0.034
Br 0.477 0.734 0.034
Br 0.497 0.255 0.965
Br 0.524 0.676 0.561
Br 0.513 0.867 0.380
Br 0.461 0.919 0.843
Br 0.518 0.073 0.157
Br 0.847 0.087 0.708
Br 0.855 0.603 0.647
Br 0.813 0.659 0.110
Br 0.829 0.997 0.232
Br 0.820 0.268 0.523
Br 0.882 0.420 0.836
Br 0.542 0.479 0.766
Br 0.152 0.210 0.580
Br 0.165 0.416 0.373
Br 0.160 0.931 0.306
Br 0.136 0.991 0.779
Br 0.210 0.353 0.896
Br 0.152 0.805 0.967
Br 0.195 0.538 0.710
Br 0.139 0.602 0.183
Br 0.192 0.744 0.495
Br 0.852 0.794 0.433
Br 0.461 0.541 0.233
Zn has 6 I/Br at 2.46–2.96 Å; Cr has 6 I/Br at 2.47–2.76 Å; Cu has 5 or 6 I/Br at 2.45–2.92 Å (uncounted ones from 2.93).
By those neighbours, the Zn polyhedra share edges with one another and form isolated groups; the Cr polyhedra share edges with one another and form isolated groups; the Cu polyhedra share edges with one another and form isolated groups. All the bonds between cations and anions together form sheets.
Volume 27.54 Å³/atom. Energy +11.9 meV/atom above DFT's lowest, where the learned potential had +12.8 above its own lowest of these.
On the final k-mesh, 4×4×3, the largest force is 0.031 eV/Å.
The gap is 0.30 eV, and the smallest direct one 0.33 eV.
The valence top lies at k = (0.500, 0.000, 0.000) in the calculated cell's axes in the down spin, and is 40% Cu d, 31% Br p and 28% I p. Its inverse masses along x, y and z are 0.13, 0.79 and 0.21 per electron mass.
The conduction bottom lies at k = (0.000, 0.000, 0.000) in the calculated cell's axes in the down spin, and is 55% Cu d, 25% I p and 17% Br p. Its inverse masses along x, y and z are 0.23, 0.12 and 0.24 per electron mass.
The net moment's size is 21.00 μB for the 42 atoms, with Br -0.04 to 0.08, I -0.03 to 0.14, Cu 0.40 to 0.44 and Cr 2.77 to 2.79 in the atoms' spheres.
The relaxation and the bands in r²SCAN+rVV10 took 14354 s on 16 CPU cores (AMD EPYC), not counting earlier runs of it.

F3-728, an ordering of polymorph F3, has 42 atoms in the cell that was calculated.
Relaxed:
P1; a 9.789, b 11.866, c 11.894, α 107.1, β 112.9, γ 98.4
Zn 0.331 0.568 0.449
Zn 0.003 0.093 0.897
Zn 0.670 0.415 0.541
Cr 0.328 0.954 0.023
Cr 0.657 0.030 0.959
Cr 0.999 0.296 0.689
Cr 0.332 0.367 0.627
Cr 0.669 0.631 0.367
Cr 0.013 0.698 0.301
Cu 0.660 0.231 0.768
Cu 0.341 0.759 0.233
Cu 0.995 0.886 0.094
I 0.195 0.095 0.147
I 0.186 0.304 0.933
I 0.858 0.631 0.606
I 0.791 0.089 0.646
I 0.850 0.023 0.194
I 0.876 0.840 0.419
Br 0.498 0.946 0.244
Br 0.487 0.044 0.742
Br 0.515 0.563 0.672
Br 0.483 0.432 0.323
Br 0.521 0.367 0.845
Br 0.482 0.633 0.148
Br 0.527 0.147 0.077
Br 0.459 0.835 0.907
Br 0.790 0.902 0.853
Br 0.158 0.369 0.406
Br 0.213 0.884 0.343
Br 0.131 0.767 0.983
Br 0.188 0.704 0.524
Br 0.147 0.958 0.808
Br 0.196 0.488 0.737
Br 0.140 0.175 0.586
Br 0.463 0.240 0.517
Br 0.852 0.414 0.791
Br 0.840 0.696 0.077
Br 0.849 0.225 0.010
Br 0.815 0.282 0.463
Br 0.805 0.513 0.254
Br 0.149 0.568 0.200
Br 0.535 0.752 0.476
Zn has 5 or 6 I/Br at 2.47–2.88 Å (uncounted ones from 2.97); Cr has 6 I/Br at 2.49–2.73 Å; Cu has 6 I/Br at 2.44–2.91 Å.
By those neighbours, the Zn polyhedra share corners with one another and form isolated groups; the Cr polyhedra share edges with one another and form isolated groups; the Cu polyhedra share edges with one another and form isolated groups. All the bonds between cations and anions together form sheets.
Volume 27.66 Å³/atom. Energy +15.3 meV/atom above DFT's lowest, where the learned potential had +16.4 above its own lowest of these.
On the final k-mesh, 3×3×2, the largest force is 0.020 eV/Å.
The gap is 0.46 eV, and the smallest direct one 0.55 eV.
The valence top lies at k = (0.000, 0.000, 0.000) in the calculated cell's axes in the up spin, and is 44% I p, 27% Br p, 18% Cu d and 9% Cr d. Its inverse masses along x, y and z are 0.64, 0.12 and 0.23 per electron mass.
The conduction bottom lies at k = (0.333, 0.333, 0.000) in the calculated cell's axes in the down spin, and is 58% Cu d, 34% Br p and 5% I p. Its inverse masses along x, y and z are 0.23, 0.06 and 0.18 per electron mass.
The net moment's size is 21.00 μB for the 42 atoms, with Br -0.04 to 0.09, I -0.07 to 0.10, Cu 0.41 to 0.47 and Cr 2.77 to 2.81 in the atoms' spheres.
The relaxation and the bands in r²SCAN+rVV10 took 25875 s on 16 CPU cores (AMD EPYC), not counting earlier runs of it.

S1283, an ordered state, has 56 atoms in the cell that was calculated.
Relaxed:
P1; a 6.408, b 10.999, c 25.000, α 85.5, β 89.8, γ 89.2
Zn 0.533 0.863 0.023
Zn 0.789 0.129 0.480
Zn 0.002 0.869 0.525
Zn 0.332 0.131 0.980
Cr 0.833 0.826 0.245
Cr 0.326 0.658 0.249
Cr 0.321 0.327 0.251
Cr 0.823 0.166 0.247
Cr 0.317 0.825 0.747
Cr 0.821 0.663 0.749
Cr 0.824 0.334 0.752
Cr 0.316 0.167 0.750
Cu 0.036 0.640 0.022
Cu 0.299 0.373 0.479
Cu 0.505 0.645 0.527
Cu 0.821 0.384 0.978
I 0.660 0.655 0.315
I 0.293 0.602 0.444
I 0.931 0.340 0.443
I 0.979 0.011 0.178
I 0.928 0.161 0.968
I 0.447 0.351 0.947
I 0.649 0.153 0.816
I 0.472 0.010 0.682
Br 0.997 0.338 0.194
Br 0.500 0.188 0.191
Br 0.154 0.814 0.303
Br 0.437 0.046 0.068
Br 0.026 0.429 0.054
Br 0.893 0.946 0.436
Br 0.909 0.840 0.036
Br 0.388 0.669 0.053
Br 0.414 0.165 0.473
Br 0.637 0.302 0.309
Br 0.142 0.159 0.306
Br 0.508 0.819 0.190
Br 0.009 0.676 0.190
Br 0.474 0.500 0.193
Br 0.175 0.485 0.308
Br 0.678 0.985 0.300
Br 0.498 0.336 0.697
Br 0.997 0.192 0.692
Br 0.637 0.810 0.805
Br 0.141 0.664 0.807
Br 0.832 0.598 0.946
Br 0.905 0.053 0.569
Br 0.504 0.430 0.554
Br 0.424 0.947 0.934
Br 0.378 0.845 0.539
Br 0.859 0.676 0.557
Br 0.144 0.312 0.810
Br 0.997 0.825 0.690
Br 0.499 0.676 0.692
Br 0.970 0.506 0.693
Br 0.677 0.491 0.810
Br 0.164 0.985 0.802
Zn has 4 I/Br at 2.40–2.62 Å; Cr has 6 I/Br at 2.49–2.71 Å; Cu has 4 I/Br at 2.38–2.60 Å.
By those neighbours, the Zn polyhedra share edges with one another and form isolated groups; the Cr polyhedra share edges with one another and form sheets; the Cu polyhedra share edges with one another and form isolated groups. All the bonds between cations and anions together form sheets.
Volume 31.36 Å³/atom. Energy +9.5 meV/atom above DFT's lowest, where the learned potential had +11.6 above its own lowest of these.
On the final k-mesh, 4×2×1, the largest force is 0.027 eV/Å.
The gap is 0.47 eV, and the smallest direct one 0.70 eV.
The valence top lies at k = (0.500, 0.000, 0.000) in the calculated cell's axes in the up spin, and is 48% I p, 24% Br p, 24% Cr d and 3% Cu d. Its inverse masses along x, y and z are 0.08, 0.14 and -0.04 per electron mass.
The conduction bottom lies at k = (0.000, 0.500, 0.000) in the calculated cell's axes in the down spin, and is 54% Cu d, 32% Br p and 9% I p. Its inverse masses along x, y and z are 0.08, 0.05 and 0.00 per electron mass.
The net moment's size is 28.00 μB for the 56 atoms, with Cr 2.77 to 2.80, Cu 0.40 to 0.47, Br -0.04 to 0.19 and I -0.08 to 0.26 in the atoms' spheres.
The relaxation and the bands in r²SCAN+rVV10 took 24359 s on 16 CPU cores (AMD EPYC).

S214, an ordered state, has 56 atoms in the cell that was calculated.
Relaxed:
P1; a 6.676, b 12.730, c 18.346, α 98.4, β 90.1, γ 97.4
Zn 0.709 0.006 0.438
Zn 0.466 0.503 0.288
Zn 0.217 0.009 0.943
Zn 0.964 0.501 0.789
Cr 0.211 0.006 0.145
Cr 0.206 0.004 0.343
Cr 0.465 0.501 0.492
Cr 0.965 0.502 0.192
Cr 0.708 0.004 0.643
Cr 0.717 0.006 0.848
Cr 0.967 0.502 0.993
Cr 0.463 0.500 0.692
Cu 0.724 0.006 0.047
Cu 0.965 0.500 0.390
Cu 0.207 0.001 0.541
Cu 0.465 0.501 0.891
I 0.526 0.886 0.133
I 0.775 0.379 0.477
I 0.656 0.624 0.002
I 0.014 0.880 0.628
I 0.394 0.123 0.654
I 0.530 0.873 0.734
I 0.278 0.380 0.979
I 0.154 0.623 0.502
Br 0.919 0.116 0.356
Br 0.784 0.385 0.278
Br 0.634 0.621 0.407
Br 0.492 0.890 0.337
Br 0.917 0.115 0.150
Br 0.046 0.886 0.231
Br 0.373 0.124 0.257
Br 0.384 0.118 0.453
Br 0.051 0.886 0.035
Br 0.679 0.616 0.209
Br 0.024 0.888 0.429
Br 0.390 0.126 0.063
Br 0.252 0.391 0.186
Br 0.802 0.385 0.081
Br 0.130 0.620 0.105
Br 0.143 0.618 0.302
Br 0.296 0.383 0.382
Br 0.432 0.119 0.863
Br 0.284 0.385 0.779
Br 0.136 0.621 0.907
Br 0.005 0.895 0.840
Br 0.872 0.120 0.756
Br 0.899 0.123 0.958
Br 0.540 0.886 0.532
Br 0.175 0.612 0.708
Br 0.541 0.893 0.936
Br 0.877 0.124 0.557
Br 0.751 0.389 0.686
Br 0.299 0.384 0.580
Br 0.628 0.617 0.605
Br 0.643 0.615 0.803
Br 0.799 0.383 0.883
Zn has 6 Br at 2.50–2.77 Å; Cr has 6 I/Br at 2.50–2.74 Å; Cu has 6 I/Br at 2.44–2.85 Å.
By those neighbours, no two Zn share an anion; the Cr polyhedra share edges with one another and form isolated groups; no two Cu share an anion. All the bonds between cations and anions together form sheets.
Volume 27.31 Å³/atom. Energy +8.2 meV/atom above DFT's lowest, where the learned potential had +7.1 above its own lowest of these.
On the final k-mesh, 4×2×2, the largest force is 0.019 eV/Å.
The gap is 0.44 eV, and the smallest direct one 0.48 eV.
The valence top lies at k = (0.250, 0.000, 0.500) in the calculated cell's axes in the up spin, and is 58% I p, 18% Br p, 16% Cu d and 6% Cr d. Its inverse masses along x, y and z are 0.26, 0.23 and 0.12 per electron mass.
The conduction bottom lies at k = (0.500, 0.500, 0.500) in the calculated cell's axes in the down spin, and is 55% Cu d, 26% Br p and 16% I p. Its inverse masses along x, y and z are 0.06, 0.09 and 0.04 per electron mass.
The net moment's size is 28.00 μB for the 56 atoms, with Cr 2.78 to 2.81, Cu 0.39 to 0.43, Br -0.03 to 0.08 and I -0.06 to 0.11 in the atoms' spheres.
The relaxation and the bands in r²SCAN+rVV10 took 16814 s on 16 CPU cores (AMD EPYC).

S220, an ordered state, has 14 atoms in the cell that was calculated.
Relaxed:
C2; a 6.666, b 18.383, c 6.754, α 90.0, β 113.3, γ 90.0
Zn 2a 0.500 0.694 0.000
Cr 2a 0.000 0.599 0.000
Cr 2a 0.500 0.900 0.000
Cu 2a 0.000 0.797 0.000
I 4c 0.745 0.897 0.758
Br 4c 0.776 0.604 0.225
Br 4c 0.265 0.802 0.762
Br 4c 0.246 0.696 0.235
Br 4c 0.730 0.000 0.237
Zn has 6 Br at 2.50–2.74 Å; Cr has 6 I/Br at 2.51–2.73 Å; Cu has 6 I/Br at 2.56–2.82 Å.
By those neighbours, no two Zn share an anion; the Cr polyhedra share edges with one another and form isolated groups; no two Cu share an anion. All the bonds between cations and anions together form sheets.
Volume 27.16 Å³/atom. Energy +9.3 meV/atom above DFT's lowest, where the learned potential had +7.1 above its own lowest of these.
On the final k-mesh, 6×6×4, the largest force is 0.074 eV/Å.
It is a metal, with 0.191 states per eV and atom at the Fermi level (0.083 up and 0.108 down), whose weight in the atoms' spheres is 46% Cu d, 32% I p and 17% Br p.
The net moment's size is 5.99 μB for the 14 atoms, with Cr 2.77 to 2.79 and I -0.06 in the atoms' spheres.
The relaxation and the bands in r²SCAN+rVV10 took 5457 s on 16 CPU cores (AMD EPYC).

S230, an ordered state, has 56 atoms in the cell that was calculated.
Its relaxation, from the learned potential's structure, with the volume in Å³/atom, the pressure in GPa, the largest force in eV/Å and the energy in meV/atom above the last step's:
28.082 +0.52 0.456 +1.76
28.638 +0.18 0.453 +1.48
28.583 +0.07 0.250 -0.13
28.461 +0.02 0.123 -0.68
28.440 0.00 0.062 -1.00
28.419 -0.03 0.072 -1.20
28.375 -0.01 0.126 -1.30
28.331 +0.02 0.127 -1.51
28.243 +0.09 0.134 -1.89
28.193 +0.08 0.203 -2.17
28.113 +0.05 0.199 -2.32
28.100 +0.11 0.295 -2.40
28.100 +0.11 0.343 +0.86
28.581 -0.19 0.344 +1.33
28.251 -0.03 0.241 +0.72
28.251 -0.02 0.241 +0.72
27.792 +0.29 0.241 +1.07
28.183 +0.04 0.061 +0.05
28.197 0.00 0.020 0.00
Relaxed:
P1; a 7.753, b 14.605, c 14.833, α 104.2, β 90.0, γ 103.6
Zn 0.334 0.854 0.754
Zn 0.334 0.604 0.754
Zn 0.334 0.354 0.754
Zn 0.334 0.104 0.754
Cr 0.019 0.875 0.995
Cr 0.008 0.751 0.504
Cr 0.019 0.625 0.995
Cr 0.008 0.501 0.504
Cr 0.019 0.375 0.995
Cr 0.008 0.251 0.504
Cr 0.019 0.125 0.995
Cr 0.008 0.001 0.504
Cu 0.681 0.649 0.259
Cu 0.683 0.399 0.258
Cu 0.683 0.149 0.258
Cu 0.681 0.899 0.259
I 0.464 0.754 0.289
I 0.700 0.606 0.077
I 0.465 0.504 0.289
I 0.700 0.356 0.077
I 0.466 0.255 0.289
I 0.700 0.106 0.077
I 0.465 0.005 0.289
I 0.700 0.856 0.077
Br 0.528 0.745 0.719
Br 0.132 0.542 0.104
Br 0.900 0.959 0.888
Br 0.973 0.703 0.330
Br 0.041 0.800 0.681
Br 0.315 0.894 0.922
Br 0.237 0.653 0.497
Br 0.780 0.850 0.515
Br 0.529 0.495 0.719
Br 0.132 0.292 0.104
Br 0.900 0.709 0.889
Br 0.974 0.453 0.330
Br 0.041 0.550 0.681
Br 0.315 0.644 0.922
Br 0.237 0.403 0.497
Br 0.780 0.600 0.515
Br 0.529 0.245 0.719
Br 0.132 0.042 0.104
Br 0.901 0.459 0.888
Br 0.974 0.203 0.330
Br 0.041 0.300 0.681
Br 0.316 0.394 0.922
Br 0.237 0.153 0.497
Br 0.780 0.350 0.515
Br 0.529 0.995 0.719
Br 0.133 0.792 0.104
Br 0.900 0.209 0.888
Br 0.973 0.953 0.330
Br 0.041 0.050 0.681
Br 0.315 0.144 0.922
Br 0.236 0.903 0.496
Br 0.780 0.100 0.515
Zn has 4 Br at 2.39–2.43 Å; Cr has 6 I/Br at 2.50–2.74 Å; Cu has 4 I/Br at 2.36–2.62 Å.
By those neighbours, the Zn polyhedra share corners with one another and form chains; the Cr polyhedra share edges with one another and form chains; the Cu polyhedra share corners with one another and form chains. All the bonds between cations and anions together form sheets.

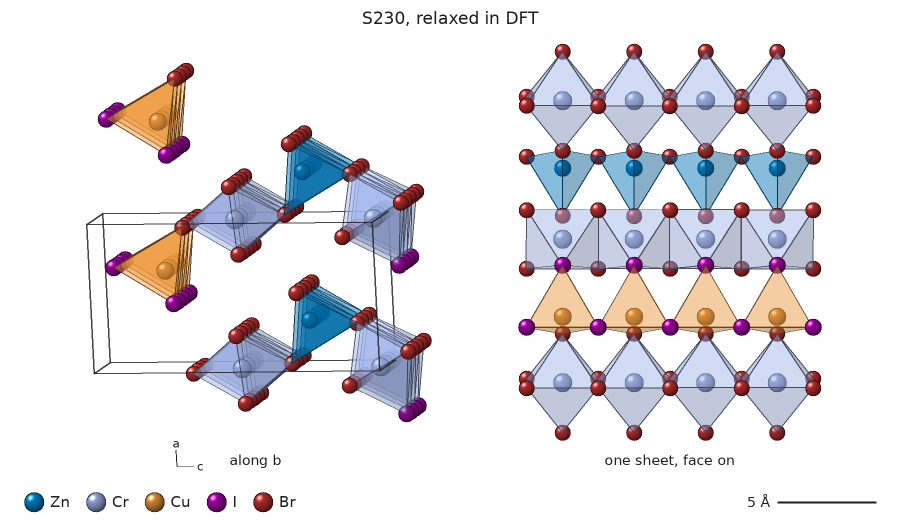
S230, relaxed in DFT, seen along b (left) and as one sheet, face on (right), with its conventional cell outlined. Polyhedra are drawn round Zn, Cr and Cu.

Volume 28.20 Å³/atom. Energy +2.5 meV/atom above DFT's lowest, where the learned potential had +7.2 above its own lowest of these.
On the final k-mesh, 5×3×3, the largest force is 0.073 eV/Å.
It is a metal, with 0.245 states per eV and atom at the Fermi level (0.157 up and 0.088 down), whose weight in the atoms' spheres is 42% Cu d, 38% I p, 14% Br p and 3% Cr d.
The net moment's size is 22.34 μB for the 56 atoms, with Cr 2.78 to 2.80, Cu -0.11, Br -0.05 to 0.00 and I -0.19 to -0.05 in the atoms' spheres.
The relaxation and the bands in r²SCAN+rVV10 took 35934 s on 16 CPU cores (AMD EPYC), not counting earlier runs of it.
The density of states per eV and atom, smeared by 0.1 eV, against the energy in eV from the Fermi level. An orbital's share counts only what lies in the atoms' spheres. Energies with no states are left out. Columns: total, Cr d, Cu d, Zn s, Zn d, Br p, I p, up, down.
-7.0: 0.02 0.00 0.00 0.00 0.01 0.00 0.00 0.01 0.01
-6.8: 0.65 0.00 0.00 0.00 0.57 0.03 0.00 0.33 0.32
-6.6: 1.64 0.00 0.00 0.00 1.47 0.06 0.00 0.82 0.82
-6.4: 1.19 0.00 0.00 0.00 1.11 0.02 0.00 0.59 0.60
-6.2: 0.08 0.00 0.00 0.00 0.07 0.00 0.00 0.04 0.04
-5.6: 0.03 0.00 0.00 0.00 0.00 0.01 0.00 0.03 0.00
-5.4: 0.27 0.01 0.00 0.02 0.01 0.10 0.00 0.20 0.07
-5.2: 0.52 0.01 0.00 0.05 0.02 0.19 0.01 0.28 0.24
-5.0: 0.50 0.02 0.00 0.02 0.01 0.17 0.03 0.28 0.22
-4.8: 0.59 0.02 0.01 0.01 0.01 0.19 0.05 0.30 0.29
-4.6: 0.50 0.02 0.01 0.01 0.00 0.17 0.04 0.21 0.29
-4.4: 0.64 0.04 0.01 0.00 0.00 0.23 0.04 0.38 0.26
-4.2: 1.06 0.07 0.02 0.00 0.01 0.40 0.05 0.64 0.42
-4.0: 1.22 0.08 0.02 0.00 0.01 0.47 0.06 0.65 0.57
-3.8: 0.99 0.09 0.03 0.00 0.01 0.37 0.05 0.46 0.53
-3.6: 1.00 0.12 0.04 0.00 0.01 0.35 0.07 0.55 0.45
-3.4: 1.05 0.10 0.08 0.00 0.01 0.35 0.09 0.52 0.53
-3.2: 1.24 0.13 0.11 0.00 0.01 0.42 0.11 0.59 0.65
-3.0: 1.28 0.10 0.15 0.00 0.01 0.43 0.11 0.57 0.71
-2.8: 1.45 0.11 0.20 0.00 0.02 0.48 0.13 0.73 0.72
-2.6: 1.38 0.12 0.18 0.00 0.02 0.48 0.10 0.72 0.65
-2.4: 1.24 0.12 0.16 0.00 0.02 0.47 0.06 0.62 0.63
-2.2: 1.23 0.10 0.17 0.00 0.01 0.48 0.06 0.63 0.60
-2.0: 1.45 0.17 0.27 0.00 0.01 0.50 0.06 0.79 0.66
-1.8: 1.70 0.29 0.36 0.00 0.02 0.53 0.06 1.00 0.70
-1.6: 1.45 0.22 0.25 0.00 0.02 0.51 0.06 0.84 0.61
-1.4: 1.18 0.16 0.14 0.00 0.01 0.45 0.07 0.67 0.51
-1.2: 0.95 0.13 0.10 0.00 0.01 0.38 0.07 0.55 0.40
-1.0: 1.15 0.16 0.17 0.00 0.01 0.42 0.09 0.70 0.45
-0.8: 0.83 0.06 0.18 0.00 0.00 0.26 0.10 0.46 0.37
-0.6: 0.63 0.03 0.18 0.00 0.00 0.15 0.10 0.36 0.27
-0.4: 0.57 0.02 0.18 0.00 0.00 0.08 0.13 0.29 0.27
-0.2: 0.53 0.01 0.18 0.00 0.00 0.06 0.14 0.28 0.25
0.0: 0.20 0.01 0.06 0.00 0.00 0.02 0.06 0.13 0.07
0.2: 0.11 0.00 0.03 0.00 0.00 0.01 0.04 0.09 0.02
0.4: 0.08 0.00 0.02 0.00 0.00 0.00 0.03 0.03 0.04
0.6: 0.08 0.00 0.02 0.00 0.00 0.00 0.04 0.05 0.03
0.8: 0.03 0.00 0.01 0.00 0.00 0.00 0.01 0.03 0.00
1.0: 0.04 0.01 0.00 0.00 0.00 0.00 0.01 0.04 0.00
1.2: 0.36 0.22 0.00 0.00 0.00 0.07 0.01 0.36 0.00
1.4: 0.66 0.38 0.01 0.00 0.00 0.13 0.02 0.66 0.00
1.6: 0.35 0.21 0.00 0.00 0.00 0.09 0.00 0.35 0.00
1.8: 0.06 0.04 0.00 0.00 0.00 0.01 0.00 0.02 0.04
2.0: 0.12 0.08 0.00 0.00 0.00 0.00 0.00 0.00 0.12
2.2: 0.13 0.09 0.00 0.00 0.00 0.00 0.00 0.00 0.13
2.4: 0.40 0.28 0.00 0.00 0.00 0.02 0.00 0.00 0.40
2.6: 1.07 0.77 0.00 0.00 0.00 0.06 0.01 0.00 1.07
2.8: 0.99 0.71 0.00 0.00 0.00 0.08 0.01 0.00 0.99
3.0: 0.63 0.44 0.00 0.00 0.00 0.07 0.01 0.00 0.63
3.2: 0.19 0.14 0.00 0.00 0.00 0.02 0.00 0.00 0.19
3.4: 0.01 0.01 0.00 0.00 0.00 0.00 0.00 0.00 0.01
3.8: 0.02 0.00 0.00 0.01 0.00 0.00 0.00 0.02 0.01
4.0: 0.05 0.00 0.00 0.01 0.00 0.01 0.00 0.03 0.03
4.2: 0.08 0.00 0.00 0.02 0.00 0.02 0.00 0.05 0.03
4.4: 0.22 0.01 0.00 0.06 0.00 0.05 0.00 0.13 0.09
4.6: 0.24 0.01 0.00 0.07 0.00 0.06 0.00 0.11 0.14
4.8: 0.15 0.00 0.00 0.03 0.00 0.03 0.00 0.07 0.09
5.0: 0.17 0.00 0.00 0.00 0.00 0.01 0.01 0.08 0.09
5.2: 0.12 0.00 0.00 0.00 0.00 0.01 0.01 0.06 0.06
5.4: 0.21 0.00 0.00 0.00 0.00 0.01 0.01 0.12 0.09
5.6: 0.31 0.00 0.00 0.00 0.00 0.02 0.01 0.20 0.11
5.8: 0.43 0.00 0.00 0.00 0.00 0.03 0.01 0.25 0.17
6.0: 0.51 0.01 0.01 0.00 0.00 0.03 0.01 0.27 0.24
6.2: 0.52 0.01 0.01 0.00 0.00 0.03 0.01 0.29 0.23
6.4: 0.53 0.01 0.01 0.00 0.00 0.04 0.01 0.28 0.25
6.6: 0.54 0.01 0.00 0.00 0.00 0.03 0.01 0.26 0.27
6.8: 0.54 0.01 0.01 0.00 0.00 0.03 0.01 0.25 0.29
7.0: 0.46 0.01 0.00 0.00 0.00 0.03 0.01 0.21 0.25

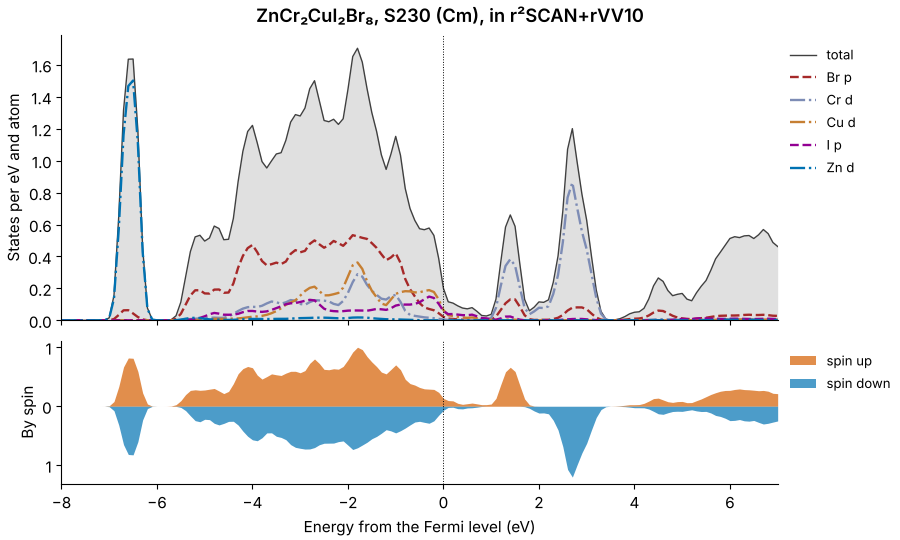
Density of states of S230, smeared by 0.1 eV. It is a metal. No bands along a path were calculated for this cell of 56 atoms.

S24, an ordered state, has 56 atoms in the cell that was calculated.
Its relaxation, from the learned potential's structure, with the volume in Å³/atom, the pressure in GPa, the largest force in eV/Å and the energy in meV/atom above the last step's:
26.672 +0.83 0.171 +1.49
27.119 +0.48 0.169 +0.65
27.298 +0.02 0.044 +0.04
27.328 -0.02 0.018 0.00
Relaxed:
P1; a 6.689, b 9.759, c 25.262, α 97.0, β 92.8, γ 110.0
Zn 0.586 0.386 0.498
Zn 0.063 0.484 0.248
Zn 0.186 0.584 0.999
Zn 0.462 0.284 0.748
Cr 0.793 0.795 0.498
Cr 0.991 0.193 0.498
Cr 0.268 0.894 0.249
Cr 0.467 0.292 0.249
Cr 0.393 0.995 0.998
Cr 0.590 0.393 0.999
Cr 0.667 0.692 0.749
Cr 0.866 0.091 0.749
Cu 0.190 0.591 0.499
Cu 0.663 0.688 0.249
Cu 0.788 0.790 0.998
Cu 0.064 0.487 0.748
I 0.754 0.015 0.059
I 0.424 0.764 0.438
I 0.632 0.915 0.309
I 0.901 0.863 0.188
I 0.154 0.816 0.560
I 0.025 0.967 0.938
I 0.030 0.711 0.809
I 0.301 0.662 0.688
Br 0.660 0.180 0.442
Br 0.436 0.512 0.306
Br 0.285 0.673 0.189
Br 0.930 0.426 0.055
Br 0.379 0.218 0.057
Br 0.008 0.971 0.440
Br 0.217 0.366 0.440
Br 0.179 0.822 0.057
Br 0.137 0.279 0.192
Br 0.559 0.613 0.056
Br 0.811 0.575 0.439
Br 0.808 0.326 0.305
Br 0.257 0.118 0.308
Br 0.479 0.070 0.190
Br 0.694 0.465 0.191
Br 0.053 0.722 0.308
Br 0.260 0.381 0.942
Br 0.835 0.311 0.807
Br 0.685 0.472 0.689
Br 0.332 0.228 0.555
Br 0.781 0.019 0.557
Br 0.603 0.171 0.939
Br 0.818 0.566 0.941
Br 0.579 0.623 0.557
Br 0.536 0.080 0.692
Br 0.958 0.412 0.556
Br 0.412 0.775 0.939
Br 0.206 0.123 0.805
Br 0.652 0.916 0.807
Br 0.879 0.869 0.690
Br 0.093 0.264 0.691
Br 0.454 0.520 0.808
Zn has 6 Br at 2.50–2.76 Å; Cr has 6 I/Br at 2.50–2.74 Å; Cu has 6 I/Br at 2.53–2.85 Å.
By those neighbours, no two Zn share an anion; the Cr polyhedra share edges with one another and form isolated groups; no two Cu share an anion. All the bonds between cations and anions together form sheets.

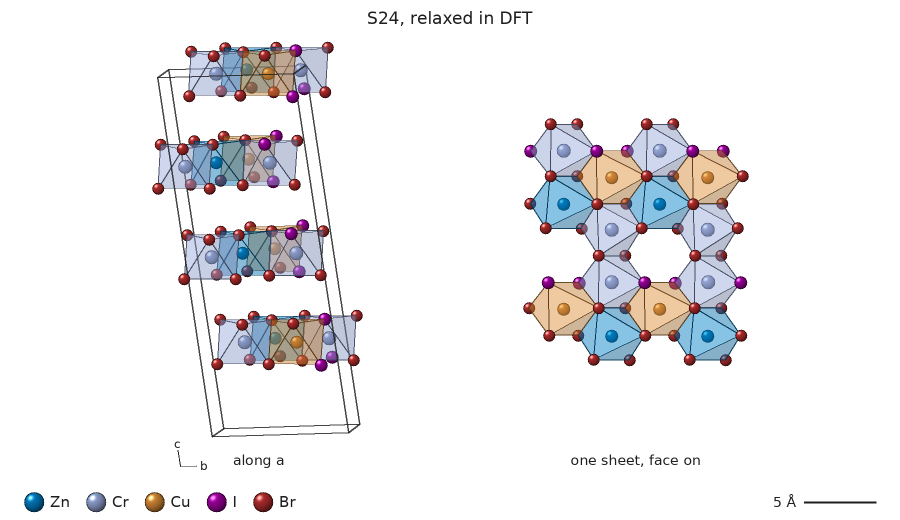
S24, relaxed in DFT, seen along a (left) and as one sheet, face on (right), with its conventional cell outlined. Polyhedra are drawn round Zn, Cr and Cu.

Volume 27.33 Å³/atom. Energy +6.8 meV/atom above DFT's lowest, where the learned potential had +4.8 above its own lowest of these.
On the final k-mesh, 4×3×1, the largest force is 0.018 eV/Å.
The gap is 0.36 eV, and the smallest direct one 0.45 eV.
The valence top lies at k = (0.500, 0.000, 0.000) in the calculated cell's axes in the up spin, and is 64% I p, 14% Cu d, 12% Cr d and 8% Br p. Its inverse masses along x, y and z are 0.06, 0.07 and -0.02 per electron mass.
The conduction bottom lies at k = (-0.250, 0.333, 0.000) in the calculated cell's axes in the down spin, and is 52% Cu d, 28% I p and 16% Br p. Its inverse masses along x, y and z are 0.07, 0.18 and 0.02 per electron mass.
The net moment's size is 28.00 μB for the 56 atoms, with Cr 2.77 to 2.80, Cu 0.39 to 0.40 and I 0.10 to 0.13 in the atoms' spheres.
The relaxation and the bands in r²SCAN+rVV10 took 20359 s on 16 CPU cores (Intel(R) Xeon(R) Processor).
The density of states per eV and atom, smeared by 0.1 eV, against the energy in eV from the valence top. An orbital's share counts only what lies in the atoms' spheres. Energies with no states are left out. Columns: total, Cr d, Cu s, Cu d, Zn s, Zn d, Br p, I p, up, down.
-6.8: 0.31 0.00 0.00 0.00 0.00 0.28 0.01 0.00 0.17 0.14
-6.6: 1.81 0.00 0.00 0.00 0.00 1.65 0.05 0.00 0.92 0.89
-6.4: 1.38 0.00 0.00 0.00 0.00 1.28 0.02 0.00 0.67 0.71
-6.2: 0.07 0.00 0.00 0.00 0.00 0.07 0.00 0.00 0.03 0.04
-5.6: 0.07 0.00 0.00 0.00 0.01 0.00 0.02 0.00 0.07 0.01
-5.4: 0.37 0.01 0.00 0.00 0.04 0.00 0.13 0.00 0.23 0.14
-5.2: 0.37 0.01 0.01 0.00 0.03 0.01 0.12 0.01 0.17 0.20
-5.0: 0.39 0.01 0.02 0.01 0.01 0.01 0.13 0.02 0.28 0.11
-4.8: 0.61 0.02 0.02 0.01 0.01 0.01 0.22 0.02 0.32 0.28
-4.6: 0.74 0.02 0.01 0.03 0.00 0.01 0.27 0.03 0.41 0.34
-4.4: 1.00 0.03 0.01 0.05 0.00 0.01 0.37 0.04 0.55 0.45
-4.2: 1.11 0.04 0.00 0.07 0.00 0.01 0.41 0.05 0.58 0.53
-4.0: 1.00 0.05 0.00 0.08 0.00 0.01 0.36 0.05 0.52 0.48
-3.8: 0.87 0.07 0.00 0.06 0.00 0.01 0.32 0.04 0.51 0.36
-3.6: 1.00 0.10 0.00 0.06 0.00 0.01 0.37 0.05 0.61 0.39
-3.4: 1.14 0.12 0.00 0.08 0.00 0.01 0.43 0.05 0.64 0.50
-3.2: 1.22 0.13 0.00 0.12 0.00 0.01 0.45 0.06 0.61 0.61
-3.0: 1.29 0.11 0.00 0.18 0.00 0.01 0.45 0.07 0.57 0.72
-2.8: 1.33 0.11 0.00 0.21 0.00 0.01 0.46 0.08 0.62 0.70
-2.6: 1.31 0.10 0.00 0.26 0.00 0.01 0.43 0.09 0.64 0.67
-2.4: 1.48 0.11 0.00 0.33 0.00 0.01 0.48 0.09 0.79 0.69
-2.2: 1.53 0.14 0.00 0.33 0.00 0.01 0.50 0.09 0.80 0.72
-2.0: 1.37 0.17 0.00 0.28 0.00 0.01 0.44 0.08 0.68 0.69
-1.8: 1.33 0.22 0.00 0.25 0.00 0.01 0.41 0.08 0.73 0.59
-1.6: 1.31 0.28 0.00 0.21 0.00 0.01 0.40 0.07 0.83 0.48
-1.4: 1.20 0.19 0.00 0.13 0.00 0.02 0.46 0.07 0.64 0.56
-1.2: 1.24 0.18 0.00 0.09 0.00 0.02 0.54 0.06 0.68 0.56
-1.0: 0.88 0.12 0.00 0.07 0.00 0.01 0.34 0.09 0.54 0.34
-0.8: 0.75 0.08 0.00 0.08 0.00 0.00 0.23 0.14 0.47 0.28
-0.6: 0.67 0.04 0.00 0.09 0.00 0.00 0.17 0.16 0.44 0.24
-0.4: 0.64 0.03 0.00 0.10 0.00 0.00 0.13 0.19 0.38 0.26
-0.2: 0.39 0.01 0.00 0.07 0.00 0.00 0.07 0.13 0.19 0.21
0.0: 0.16 0.01 0.00 0.02 0.00 0.00 0.02 0.07 0.13 0.04
0.2: 0.03 0.00 0.00 0.01 0.00 0.00 0.00 0.01 0.01 0.02
0.4: 0.17 0.00 0.00 0.07 0.00 0.00 0.02 0.04 0.00 0.17
0.6: 0.16 0.00 0.00 0.06 0.00 0.00 0.02 0.04 0.00 0.16
0.8: 0.02 0.00 0.00 0.01 0.00 0.00 0.00 0.00 0.00 0.02
1.2: 0.08 0.05 0.00 0.00 0.00 0.00 0.01 0.00 0.08 0.00
1.4: 0.55 0.32 0.00 0.00 0.00 0.00 0.10 0.02 0.55 0.00
1.6: 0.67 0.39 0.00 0.00 0.00 0.00 0.14 0.03 0.67 0.00
1.8: 0.12 0.07 0.00 0.00 0.00 0.00 0.03 0.01 0.12 0.00
2.0: 0.01 0.00 0.00 0.00 0.00 0.00 0.00 0.00 0.00 0.01
2.2: 0.17 0.11 0.00 0.00 0.01 0.00 0.01 0.00 0.00 0.17
2.4: 0.40 0.26 0.00 0.00 0.01 0.00 0.01 0.00 0.00 0.40
2.6: 0.68 0.48 0.00 0.00 0.01 0.00 0.03 0.01 0.00 0.68
2.8: 1.02 0.73 0.00 0.00 0.00 0.00 0.07 0.01 0.00 1.02
3.0: 0.93 0.65 0.00 0.00 0.00 0.00 0.09 0.02 0.00 0.93
3.2: 0.34 0.24 0.00 0.00 0.00 0.00 0.03 0.01 0.00 0.34
3.4: 0.02 0.01 0.00 0.00 0.00 0.00 0.00 0.00 0.01 0.01
3.6: 0.17 0.00 0.00 0.00 0.06 0.00 0.04 0.00 0.16 0.00
3.8: 0.27 0.02 0.00 0.00 0.09 0.00 0.06 0.00 0.17 0.10
4.0: 0.22 0.03 0.00 0.00 0.06 0.00 0.05 0.00 0.01 0.21
4.2: 0.04 0.01 0.00 0.00 0.01 0.00 0.01 0.00 0.00 0.04
4.4: 0.01 0.00 0.00 0.00 0.00 0.00 0.00 0.00 0.01 0.00
4.6: 0.11 0.00 0.03 0.00 0.00 0.00 0.01 0.01 0.11 0.00
4.8: 0.27 0.01 0.08 0.00 0.00 0.00 0.03 0.02 0.19 0.08
5.0: 0.25 0.01 0.07 0.00 0.00 0.00 0.03 0.02 0.05 0.20
5.2: 0.07 0.00 0.02 0.00 0.00 0.00 0.01 0.00 0.00 0.07
5.6: 0.03 0.00 0.00 0.00 0.00 0.00 0.00 0.00 0.02 0.00
5.8: 0.17 0.00 0.00 0.00 0.00 0.00 0.01 0.00 0.14 0.02
6.0: 0.35 0.00 0.00 0.00 0.00 0.00 0.02 0.00 0.25 0.11
6.2: 0.51 0.00 0.00 0.00 0.00 0.00 0.03 0.01 0.27 0.23
6.4: 0.50 0.00 0.00 0.00 0.00 0.00 0.03 0.01 0.27 0.23
6.6: 0.50 0.00 0.00 0.00 0.00 0.00 0.03 0.01 0.31 0.19
6.8: 0.52 0.00 0.00 0.00 0.00 0.00 0.03 0.01 0.29 0.23
7.0: 0.55 0.01 0.00 0.00 0.00 0.00 0.03 0.01 0.25 0.30
7.2: 0.59 0.01 0.00 0.00 0.00 0.00 0.03 0.01 0.26 0.33

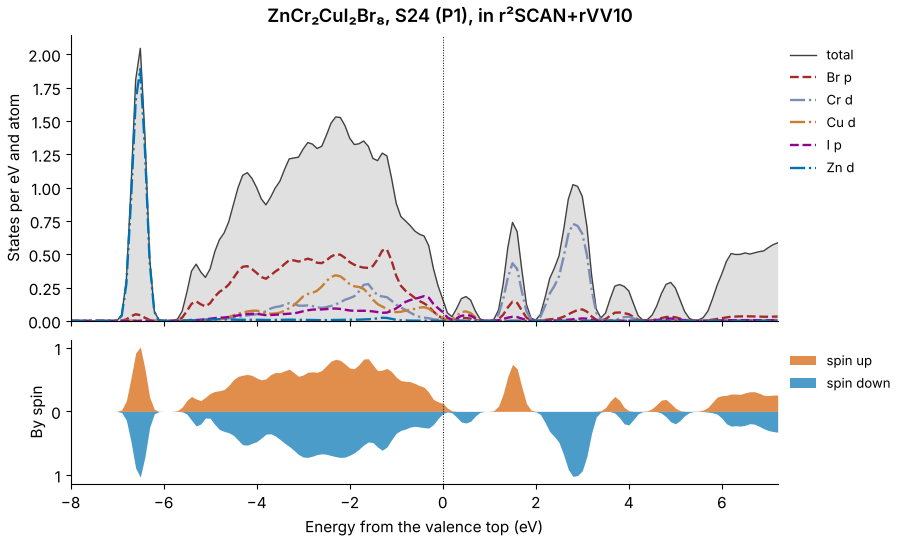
Density of states of S24, smeared by 0.1 eV. The gap on the k-mesh is 0.36 eV. The valence top has most weight on I p, and the conduction bottom on Cu d. No bands along a path were calculated for this cell of 56 atoms.

S313, an ordered state, has 56 atoms in the cell that was calculated.
The relaxation didn't finish. Its last structure:
P1; a 7.791, b 14.496, c 15.038, α 104.4, β 90.1, γ 103.7
Zn 0.331 0.847 0.745
Zn 0.328 0.596 0.740
Zn 0.327 0.347 0.747
Zn 0.328 0.098 0.752
Cr 0.022 0.866 0.983
Cr 0.003 0.743 0.500
Cr 0.029 0.620 0.981
Cr 0.997 0.492 0.495
Cr 0.012 0.371 0.987
Cr 0.001 0.245 0.499
Cr 0.009 0.118 0.988
Cr 0.006 0.992 0.500
Cu 0.665 0.667 0.293
Cu 0.666 0.397 0.253
Cu 0.657 0.140 0.244
Cu 0.776 0.037 0.323
I 0.446 0.759 0.280
I 0.714 0.614 0.071
I 0.452 0.507 0.281
I 0.700 0.376 0.074
I 0.448 0.248 0.278
I 0.693 0.089 0.069
I 0.456 0.984 0.278
I 0.713 0.830 0.071
Br 0.524 0.737 0.708
Br 0.142 0.540 0.091
Br 0.894 0.950 0.881
Br 0.965 0.694 0.328
Br 0.037 0.792 0.675
Br 0.316 0.889 0.911
Br 0.228 0.644 0.489
Br 0.775 0.843 0.512
Br 0.521 0.485 0.707
Br 0.117 0.287 0.096
Br 0.909 0.700 0.874
Br 0.957 0.444 0.324
Br 0.035 0.541 0.671
Br 0.318 0.635 0.907
Br 0.227 0.394 0.487
Br 0.772 0.592 0.509
Br 0.521 0.237 0.713
Br 0.128 0.033 0.094
Br 0.898 0.453 0.878
Br 0.958 0.196 0.324
Br 0.034 0.293 0.673
Br 0.306 0.385 0.912
Br 0.229 0.146 0.490
Br 0.770 0.341 0.508
Br 0.524 0.990 0.714
Br 0.152 0.786 0.088
Br 0.884 0.202 0.885
Br 0.966 0.936 0.330
Br 0.037 0.044 0.676
Br 0.307 0.140 0.917
Br 0.233 0.896 0.495
Br 0.772 0.092 0.511
Zn has 4 Br at 2.38–2.44 Å; Cr has 6 I/Br at 2.49–2.79 Å; Cu has 3 or 4 I/Br at 2.31–2.74 Å; Cu–Cu contacts of 2.47 Å; I–I contacts of 3.14 Å.
By those neighbours, the Zn polyhedra share corners with one another and form chains; the Cr polyhedra share edges with one another and form chains; the Cu polyhedra share corners and edges with one another and form isolated groups. All the bonds between cations and anions together form sheets.
Volume 28.48 Å³/atom. Energy +9.1 meV/atom above DFT's lowest, where the learned potential had +7.6 above its own lowest of these.
On the final k-mesh, 3×2×2, the largest force is 0.205 eV/Å.
The gap is 0.17 eV, and direct.
The valence top lies at k = (0.000, 0.500, 0.000) in the calculated cell's axes in the down spin, and is 65% I p, 22% Cu d and 8% Br p. Its inverse masses along x, y and z are -0.19, 0.01 and 0.02 per electron mass.
The conduction bottom lies at k = (0.000, 0.500, 0.000) in the calculated cell's axes in the down spin, and is 46% Cu d, 44% I p and 5% Br p. Its inverse masses along x, y and z are -0.92, -5.64 and 0.07 per electron mass.
The net moment's size is 24.00 μB for the 56 atoms, with Cr 2.78 to 2.82, Cu -0.03 to 0.13 and I -0.16 to 0.06 in the atoms' spheres.
The relaxation and the bands in r²SCAN+rVV10 took 18379 s on 16 CPU cores (AMD EPYC), not counting earlier runs of it.

S325, an ordered state of polymorph S230, has 56 atoms in the cell that was calculated.
The relaxation didn't finish. Its last structure:
P1; a 7.768, b 14.610, c 14.955, α 75.8, β 90.0, γ 76.4
Zn 0.679 0.850 0.243
Zn 0.670 0.600 0.248
Zn 0.667 0.348 0.258
Zn 0.677 0.098 0.254
Cr 0.004 0.866 0.001
Cr 0.995 0.748 0.498
Cr 0.971 0.618 0.007
Cr 0.994 0.498 0.496
Cr 0.957 0.373 0.013
Cr 0.997 0.246 0.501
Cr 0.981 0.127 0.009
Cr 0.997 0.996 0.503
Cu 0.316 0.646 0.736
Cu 0.338 0.405 0.696
Cu 0.323 0.148 0.740
Cu 0.307 0.894 0.753
I 0.531 0.751 0.723
I 0.145 0.951 0.116
I 0.285 0.570 0.918
I 0.549 0.505 0.709
I 0.281 0.357 0.923
I 0.551 0.247 0.712
I 0.292 0.144 0.920
I 0.533 0.994 0.728
Br 0.483 0.742 0.283
Br 0.839 0.536 0.904
Br 0.024 0.698 0.671
Br 0.968 0.796 0.321
Br 0.704 0.888 0.077
Br 0.767 0.650 0.503
Br 0.224 0.845 0.491
Br 0.474 0.491 0.287
Br 0.841 0.293 0.904
Br 0.114 0.697 0.107
Br 0.034 0.450 0.668
Br 0.962 0.546 0.320
Br 0.678 0.645 0.080
Br 0.768 0.399 0.505
Br 0.223 0.597 0.485
Br 0.476 0.237 0.288
Br 0.892 0.038 0.900
Br 0.082 0.454 0.118
Br 0.032 0.201 0.672
Br 0.962 0.294 0.324
Br 0.670 0.389 0.088
Br 0.769 0.148 0.509
Br 0.224 0.347 0.486
Br 0.486 0.988 0.285
Br 0.877 0.782 0.896
Br 0.088 0.210 0.119
Br 0.024 0.949 0.675
Br 0.968 0.045 0.326
Br 0.692 0.134 0.086
Br 0.286 0.845 0.923
Br 0.767 0.899 0.507
Br 0.226 0.095 0.493
Zn has 4 Br at 2.38–2.45 Å; Cr has 6 I/Br at 2.48–2.84 Å; Cu has 3 or 4 I/Br at 2.31–2.70 Å; I–I contacts of 3.10 Å.
By those neighbours, the Zn polyhedra share corners with one another and form chains; the Cr polyhedra share edges with one another and form chains; the Cu polyhedra share corners with one another and form chains. All the bonds between cations and anions together form sheets.
Volume 28.50 Å³/atom. Energy +7.3 meV/atom above DFT's lowest, where the learned potential had +7.6 above its own lowest of these.
On the final k-mesh, 3×2×2, the largest force is 0.116 eV/Å.
The gap is 0.12 eV, and the smallest direct one 0.13 eV.
The valence top lies at k = (0.333, 0.500, 0.500) in the calculated cell's axes in the up spin, and is 47% Cu d, 35% I p and 12% Br p. Its inverse masses along x, y and z are 0.77, 8.04 and 0.02 per electron mass.
The conduction bottom lies at k = (0.000, 0.500, 0.000) in the calculated cell's axes in the up spin, and is 46% Cu d, 38% I p and 10% Br p. Its inverse masses along x, y and z are 0.42, 4.92 and 0.01 per electron mass.
The net moment's size is 24.00 μB for the 56 atoms, with Cr 2.78 to 2.82, Cu -0.10 to 0.11 and I -0.08 to 0.09 in the atoms' spheres.
The relaxation and the bands in r²SCAN+rVV10 took 22135 s on 16 CPU cores (Intel(R) Xeon(R) Processor), not counting earlier runs of it.

S400, an ordered state, has 14 atoms in the cell that was calculated.
Relaxed:
P1; a 6.598, b 7.456, c 8.935, α 76.8, β 71.9, γ 70.8
Zn 0.297 0.146 0.173
Cr 0.628 0.531 0.225
Cr 0.824 0.817 0.846
Cu 0.416 0.727 0.620
I 0.719 0.904 0.560
I 0.115 0.025 0.732
Br 0.917 0.229 0.145
Br 0.554 0.618 0.954
Br 0.693 0.451 0.497
Br 0.331 0.349 0.330
Br 0.143 0.544 0.747
Br 0.538 0.133 0.913
Br 0.895 0.729 0.120
Br 0.313 0.822 0.320
Zn has 4 Br at 2.37–2.46 Å; Cr has 6 I/Br at 2.49–2.73 Å; Cu has 5 I/Br at 2.46–2.85 Å.
By those neighbours, no two Zn share an anion; the Cr polyhedra share edges with one another and form isolated groups; no two Cu share an anion. All the bonds between cations and anions together form a three-dimensional network.
Volume 27.90 Å³/atom. Energy +7.7 meV/atom above DFT's lowest, where the learned potential had +8.0 above its own lowest of these.
On the final k-mesh, 4×4×3, the largest force is 0.006 eV/Å.
The gap is 0.37 eV, and the smallest direct one 1.01 eV.
The valence top lies at Z in the up spin, and is 36% I p, 32% Br p, 26% Cu d and 4% Cr d. Its inverse masses along x, y and z are 0.40, 1.50 and 0.14 per electron mass.
The conduction bottom lies at T in the down spin, and is 54% Cu d, 26% I p and 14% Br p. Its inverse masses along x, y and z are 0.19, 1.13 and 0.59 per electron mass.
The net moment's size is 7.00 μB for the 14 atoms, with Cr 2.78 to 2.79, Cu 0.39, Br -0.04 to 0.06 and I 0.08 to 0.11 in the atoms' spheres.
The relaxation and the bands in r²SCAN+rVV10 took 3229 s on 16 CPU cores (Intel(R) Xeon(R) Processor).

S75, an ordered state, has 14 atoms in the cell that was calculated.
Relaxed:
P1; a 6.675, b 7.219, c 8.986, α 107.0, β 111.0, γ 90.6
Zn 0.192 0.894 0.886
Cr 0.398 0.300 0.299
Cr 0.598 0.700 0.694
Cu 0.797 0.096 0.094
I 0.011 0.444 0.201
I 0.780 0.144 0.389
Br 0.958 0.574 0.789
Br 0.202 0.960 0.193
Br 0.807 0.038 0.802
Br 0.406 0.360 0.591
Br 0.591 0.640 0.404
Br 0.250 0.850 0.617
Br 0.396 0.251 0.009
Br 0.585 0.757 0.981
Zn has 6 Br at 2.51–2.75 Å; Cr has 6 I/Br at 2.50–2.75 Å; Cu has 6 I/Br at 2.54–2.84 Å.
By those neighbours, no two Zn share an anion; the Cr polyhedra share edges with one another and form isolated groups; no two Cu share an anion. All the bonds between cations and anions together form sheets.
Volume 27.36 Å³/atom. Energy +8.1 meV/atom above DFT's lowest, where the learned potential had +5.8 above its own lowest of these.
On the final k-mesh, 4×4×3, the largest force is 0.012 eV/Å.
The gap is 0.44 eV, and the smallest direct one 0.53 eV.
The valence top lies at T_2 in the up spin, and is 59% I p, 20% Br p, 13% Cu d and 6% Cr d. Its inverse masses along x, y and z are 0.08, -0.18 and 0.41 per electron mass.
The conduction bottom lies at X in the down spin, and is 55% Cu d, 29% I p and 13% Br p. Its inverse masses along x, y and z are 0.13, 0.28 and 1.17 per electron mass.
The net moment's size is 7.00 μB for the 14 atoms, with Cr 2.77 to 2.80, Cu 0.40 and I 0.10 in the atoms' spheres.
The relaxation and the bands in r²SCAN+rVV10 took 2536 s on 16 CPU cores (AMD EPYC).

S81, an ordered state, has 28 atoms in the cell that was calculated.
Relaxed:
P1; a 6.680, b 9.748, c 12.671, α 81.1, β 86.6, γ 70.1
Zn 0.703 0.641 0.001
Zn 0.874 0.146 0.502
Cr 0.906 0.233 0.001
Cr 0.107 0.835 0.002
Cr 0.080 0.738 0.500
Cr 0.279 0.340 0.502
Cu 0.306 0.435 0.003
Cu 0.478 0.942 0.501
I 0.562 0.211 0.123
I 0.246 0.263 0.880
I 0.735 0.719 0.623
I 0.420 0.768 0.378
Br 0.427 0.847 0.890
Br 0.527 0.119 0.618
Br 0.842 0.958 0.383
Br 0.797 0.802 0.114
Br 0.141 0.011 0.118
Br 0.874 0.056 0.883
Br 0.057 0.659 0.888
Br 0.944 0.405 0.121
Br 0.600 0.354 0.392
Br 0.356 0.615 0.117
Br 0.670 0.452 0.882
Br 0.968 0.307 0.613
Br 0.313 0.517 0.619
Br 0.046 0.560 0.384
Br 0.229 0.165 0.387
Br 0.120 0.911 0.619
Zn has 6 Br at 2.51–2.75 Å; Cr has 6 I/Br at 2.50–2.75 Å; Cu has 6 I/Br at 2.54–2.85 Å.
By those neighbours, no two Zn share an anion; the Cr polyhedra share edges with one another and form isolated groups; no two Cu share an anion. All the bonds between cations and anions together form sheets.
Volume 27.37 Å³/atom. Energy +7.9 meV/atom above DFT's lowest, where the learned potential had +5.9 above its own lowest of these.
On the final k-mesh, 4×3×2, the largest force is 0.033 eV/Å.
The gap is 0.41 eV, and the smallest direct one 0.53 eV.
The valence top lies at R in the up spin, and is 55% I p, 18% Br p, 14% Cu d and 12% Cr d. Its inverse masses along x, y and z are 0.23, 0.07 and 0.56 per electron mass.
The conduction bottom lies at R in the down spin, and is 53% Cu d, 27% I p and 16% Br p. Its inverse masses along x, y and z are 0.13, 0.33 and 0.45 per electron mass.
The net moment's size is 14.00 μB for the 28 atoms, with Cr 2.77 to 2.80, Cu 0.39 and I 0.10 to 0.11 in the atoms' spheres.
The relaxation and the bands in r²SCAN+rVV10 took 5139 s on 16 CPU cores (AMD EPYC).
